# Raman spectrum: Be6Si2SeCl24, polymorph F2

The nominal charges in Be6Si2SeCl24 are Be +2, Si +4, Se +4 and Cl -1.

The state of this polymorph that was run is F2-1.

## The Raman tensors

A vibration scatters light if it changes the polarisability. The modes are from r²SCAN+rVV10. Third-order perturbation theory in r²SCAN, in our DFT code, gives how a shift of each atom changes the cell's polarisability. It also gives an estimate of its own error.

It returned these slopes of the polarisability in Å², for a shift of each atom along each axis, and 0.0785 Å² as its estimate of any one's error. They were then made to sum to zero over the atoms, and averaged over the symmetry.

| Atom | Shift | xx | yy | zz | yz | xz | xy |
| --- | --- | --- | --- | --- | --- | --- | --- |
| Be1 | x | 0.6098 | 0.4005 | -0.1456 | -0.2306 | 0.1430 | -0.2637 |
| Be1 | y | -0.3124 | 0.4465 | 0.4263 | -0.3082 | -0.0707 | -0.2830 |
| Be1 | z | 0.3088 | 0.5119 | -0.6939 | 0.0535 | -0.4598 | -0.4906 |
| Be2 | x | 0.0251 | 1.8790 | 0.0643 | 0.0201 | -0.0214 | -0.7092 |
| Be2 | y | 0.2555 | 1.8037 | -0.5458 | -0.3246 | 0.2154 | -0.4793 |
| Be2 | z | 0.3149 | 1.3260 | -0.0070 | -0.0507 | 0.0201 | -1.1408 |
| Be3 | x | -0.1505 | -0.1436 | 0.0318 | -0.2671 | 0.2430 | 0.1205 |
| Be3 | y | -0.5408 | 0.1280 | 0.1692 | -0.2158 | 0.0533 | -0.3776 |
| Be3 | z | -0.3054 | -2.6042 | 1.0059 | 0.5122 | 0.0963 | 1.5855 |
| Be4 | x | -0.2346 | 0.1486 | 0.2008 | 0.2146 | -0.0687 | 0.2297 |
| Be4 | y | -0.1456 | -0.3348 | -0.0966 | 0.2287 | 0.2817 | 0.1719 |
| Be4 | z | -0.0981 | -0.7361 | 0.5832 | -0.2190 | 0.3573 | 0.6002 |
| Be5 | x | 0.2711 | -0.1456 | -0.0598 | -0.1224 | 0.1598 | -0.1276 |
| Be5 | y | -0.1828 | -0.1900 | 0.3929 | -0.2851 | -0.2674 | -0.1566 |
| Be5 | z | 0.1893 | -0.2336 | -0.4814 | 0.3081 | -0.0833 | -0.1300 |
| Be6 | x | -0.3449 | 0.2731 | 0.0699 | 0.2001 | -0.1466 | 0.1520 |
| Be6 | y | 0.0917 | 0.2096 | -0.1990 | 0.2212 | 0.2385 | 0.1547 |
| Be6 | z | -0.2201 | -0.0537 | -0.5768 | -0.4802 | -0.1037 | 0.1944 |
| Si1 | x | -0.8097 | 0.6020 | 0.0655 | 0.1215 | -0.3155 | 0.2039 |
| Si1 | y | 0.2322 | 0.0619 | -0.4848 | 0.0665 | -0.1179 | 0.1827 |
| Si1 | z | 0.0038 | 0.3639 | -1.3293 | -0.7879 | 0.7332 | 0.6766 |
| Si2 | x | -0.0755 | 0.6164 | 2.8873 | 0.9913 | 1.0623 | 0.4707 |
| Si2 | y | -0.0832 | 0.9141 | -2.1133 | 0.3473 | -0.4138 | 0.1220 |
| Si2 | z | -1.1109 | 1.1759 | -2.3539 | -1.2418 | -1.3103 | -0.2693 |
| Cl1 | x | 1.7282 | 0.2022 | 0.3444 | 0.1100 | -0.2245 | 1.2916 |
| Cl1 | y | 1.1447 | 3.5938 | 1.9202 | -0.9600 | -0.0848 | 0.5034 |
| Cl1 | z | -0.3608 | -0.8233 | -1.3662 | 1.8250 | 0.4799 | -0.1534 |
| Cl2 | x | -1.2133 | -0.6204 | -0.7064 | 0.0263 | 0.5074 | -1.4315 |
| Cl2 | y | -1.4554 | -4.1248 | -1.7533 | 0.1512 | -0.2004 | -0.6425 |
| Cl2 | z | 0.5431 | 0.3815 | 1.9742 | -1.1851 | -0.3520 | 0.1396 |
| Cl3 | x | -4.3456 | -1.7858 | -1.5040 | 0.0658 | 0.5448 | 0.7222 |
| Cl3 | y | 0.8754 | 1.7108 | 0.6662 | 0.0324 | -0.1405 | -0.3386 |
| Cl3 | z | 0.4945 | -0.4606 | 1.7854 | 0.6765 | -1.1726 | 0.5219 |
| Cl4 | x | 4.0501 | 1.3702 | 1.3291 | -0.0505 | -0.4624 | -0.2234 |
| Cl4 | y | -0.5113 | -1.8292 | -0.3100 | -0.7793 | -0.0913 | 1.1923 |
| Cl4 | z | -0.6781 | -1.3427 | -0.9411 | -0.3668 | 1.1549 | 0.2312 |
| Cl5 | x | -15.2811 | -3.2217 | -3.0637 | 0.6199 | 2.7341 | -2.5372 |
| Cl5 | y | -0.6494 | -5.1740 | -1.4153 | 2.4849 | 0.1067 | -4.4104 |
| Cl5 | z | 0.4984 | 1.6679 | 5.0288 | -2.0047 | -4.1246 | 0.0695 |
| Cl6 | x | -3.6685 | -1.0983 | -1.8102 | -0.2347 | 2.1531 | 0.9650 |
| Cl6 | y | 1.0114 | 2.6398 | 1.2523 | 1.7971 | -0.2381 | -0.9418 |
| Cl6 | z | 2.2780 | 1.7896 | 6.7041 | 1.1635 | -1.8282 | -0.2374 |
| Cl7 | x | 8.1518 | 6.4082 | 1.4656 | 0.6804 | -0.7623 | -6.2089 |
| Cl7 | y | -7.6658 | -19.1946 | -4.2803 | -0.4293 | 0.8778 | 4.2519 |
| Cl7 | z | -0.1936 | -1.7921 | -1.7863 | -3.6378 | 0.9950 | 0.7446 |
| Cl8 | x | -1.3083 | 0.0086 | -0.2547 | -0.3835 | -2.4341 | 1.0637 |
| Cl8 | y | 1.5017 | 4.7954 | 1.3848 | -1.8801 | -0.1124 | 0.3730 |
| Cl8 | z | -2.5417 | -2.1839 | -5.3382 | 1.4511 | -0.0172 | -0.3858 |
| Cl9 | x | 0.2792 | -0.9216 | 0.5241 | -0.3486 | -0.2669 | 2.4856 |
| Cl9 | y | 2.2811 | 4.0467 | 1.3831 | -0.0361 | -0.1343 | 0.3634 |
| Cl9 | z | -0.3031 | 0.4424 | -1.8167 | 1.0390 | 0.4417 | -0.2979 |
| Cl10 | x | -2.8162 | 0.7017 | -0.7007 | -0.0493 | 0.2452 | -1.4015 |
| Cl10 | y | -2.4031 | -7.9700 | -0.2904 | 0.8916 | -0.4497 | 2.6631 |
| Cl10 | z | 0.2079 | 1.7179 | 1.0126 | -0.1857 | -0.8331 | -0.7804 |
| Cl11 | x | -3.7520 | -1.5185 | -1.6600 | 0.1328 | 0.7714 | 0.0847 |
| Cl11 | y | 0.3920 | 1.7624 | 0.5269 | 0.9864 | 0.2452 | -1.7891 |
| Cl11 | z | 1.0377 | 1.8420 | 1.0342 | 0.5292 | -1.2987 | -0.2645 |
| Cl12 | x | 3.6971 | 1.2670 | 1.5778 | -0.0896 | -0.5468 | -0.4329 |
| Cl12 | y | -0.3618 | -1.4623 | -0.7857 | -0.4239 | -0.1634 | 1.0945 |
| Cl12 | z | -0.7489 | 0.0531 | -1.6697 | -0.6541 | 1.0765 | -0.5393 |
| Cl13 | x | -3.5990 | -1.7661 | -1.3182 | -0.1470 | -0.7083 | -2.1972 |
| Cl13 | y | -2.5221 | -6.7457 | -1.6650 | -0.4318 | 0.5421 | -1.3063 |
| Cl13 | z | -0.5733 | -0.6585 | -1.6309 | -1.8305 | -0.6342 | 0.1337 |
| Cl14 | x | 11.2014 | 3.3496 | 3.0368 | -0.2649 | -3.7165 | 2.8358 |
| Cl14 | y | 2.6090 | 7.8491 | 1.9762 | -3.4407 | -0.8590 | 4.2341 |
| Cl14 | z | -3.0921 | -3.0824 | -8.5528 | 2.8597 | 3.9924 | -0.7917 |
| Cl15 | x | -6.0641 | -0.9740 | -0.9087 | -0.1091 | 1.9209 | 1.1764 |
| Cl15 | y | 2.2717 | 1.5515 | 3.1748 | 1.1559 | 0.1704 | -1.2228 |
| Cl15 | z | 3.3973 | 1.1202 | 9.8134 | 2.4857 | 1.8855 | 0.6054 |
| Cl16 | x | 7.4297 | 1.6141 | 5.1137 | 1.2098 | 5.6999 | 2.1076 |
| Cl16 | y | 1.9507 | 4.6430 | 3.1802 | 3.7088 | 0.8561 | 1.4332 |
| Cl16 | z | 7.2549 | 4.3762 | 16.6558 | 2.8501 | 3.4336 | 1.4151 |
| Cl17 | x | 1.5038 | 0.5681 | 0.6074 | -0.1471 | -0.4563 | 1.3953 |
| Cl17 | y | 1.4519 | 3.9264 | 1.7984 | -0.5301 | -0.0184 | 0.5325 |
| Cl17 | z | -0.5962 | -0.2768 | -1.8312 | 1.3574 | 0.4231 | -0.3439 |
| Cl18 | x | -1.1919 | -0.4593 | -0.7913 | 0.0491 | 0.5972 | -1.5101 |
| Cl18 | y | -1.4907 | -3.5824 | -1.9837 | 0.6269 | 0.0738 | -0.6078 |
| Cl18 | z | 0.6793 | 0.9148 | 2.2664 | -1.5717 | -0.9391 | 0.1944 |
| Cl19 | x | -3.8701 | -1.3680 | -1.7381 | 0.0072 | 0.6873 | 0.4860 |
| Cl19 | y | 0.5798 | 1.5667 | 0.7413 | 0.5587 | 0.1265 | -1.2605 |
| Cl19 | z | 0.8323 | 0.6401 | 1.8361 | 0.6825 | -1.1502 | 0.0581 |
| Cl20 | x | 4.0796 | 1.2975 | 1.7652 | -0.0753 | -0.5444 | -0.5072 |
| Cl20 | y | -0.5173 | -1.6311 | -0.6162 | -0.6113 | -0.0794 | 1.2566 |
| Cl20 | z | -0.8320 | -0.5048 | -1.1235 | -0.4995 | 1.3709 | -0.1187 |
| Cl21 | x | -3.8363 | -1.5977 | -1.2940 | 0.1626 | -0.8790 | -2.0513 |
| Cl21 | y | -2.4469 | -6.1945 | -2.1795 | -0.0770 | 0.5929 | -1.4830 |
| Cl21 | z | -1.0849 | -0.3082 | -1.9740 | -1.7077 | -0.4971 | 0.1876 |
| Cl22 | x | -0.2986 | 0.1214 | -0.2051 | -0.0846 | -2.0437 | 1.3592 |
| Cl22 | y | 1.6432 | 4.5847 | 1.9648 | -2.2552 | -0.3364 | 0.1363 |
| Cl22 | z | -1.9187 | -2.4188 | -5.6874 | 1.9167 | 0.5499 | -0.0260 |
| Cl23 | x | 7.6165 | 1.9512 | 2.9676 | 0.1212 | 0.0798 | -0.5150 |
| Cl23 | y | -0.4605 | -1.0893 | -0.3666 | 0.6236 | 0.1566 | 1.9529 |
| Cl23 | z | 0.5285 | 0.4731 | 1.1863 | -0.4599 | 2.0780 | 0.1113 |
| Cl24 | x | 8.2244 | 2.0172 | 2.0105 | -0.0053 | -0.0988 | -0.4977 |
| Cl24 | y | -0.4905 | -1.3042 | -0.2185 | 0.4632 | 0.1574 | 1.8567 |
| Cl24 | z | 0.5148 | 0.3485 | 1.2160 | -0.2218 | 2.0364 | 0.1407 |
| Se1 | x | -6.0075 | -9.1760 | -7.9012 | -2.1227 | -3.8529 | 3.4647 |
| Se1 | y | 3.9475 | 14.5928 | -1.6535 | -1.3560 | -0.9164 | -7.1759 |
| Se1 | z | -4.4257 | -1.6651 | -12.9421 | -2.6053 | -6.3207 | -1.6399 |

Summing over the atoms with a mode's eigenvector, over the roots of the masses, gives its Raman tensor, in Å²/√amu. A degenerate mode has one for each partner.

| cm⁻¹ | Symmetry | xx | yy | zz | yz | xz | xy |
| --- | --- | --- | --- | --- | --- | --- | --- |
| 33.3 | A | -0.001 | 0.057 | 0.003 | -0.062 | 0.071 | 0.041 |
| 33.8 | A | 0.009 | -0.069 | 0.045 | 0.016 | 0.050 | 0.054 |
| 36.5 | A | 0.074 | 0.043 | -0.022 | 0.055 | 0.025 | -0.012 |
| 39.8 | A | -0.045 | -0.001 | 0.028 | 0.048 | 0.003 | 0.046 |
| 40.8 | A | -0.124 | 0.042 | 0.015 | 0.079 | -0.056 | -0.013 |
| 43.2 | A | -0.017 | 0.087 | -0.183 | -0.023 | 0.003 | 0.012 |
| 50.8 | A | 0.048 | 0.038 | -0.108 | 0.001 | 0.071 | 0.052 |
| 51.9 | A | 0.141 | -0.157 | -0.058 | 0.076 | -0.135 | -0.020 |
| 54.6 | A | 0.185 | 0.028 | -0.139 | 0.046 | -0.070 | -0.009 |
| 56.7 | A | 0.154 | -0.243 | 0.118 | 0.110 | -0.017 | -0.076 |
| 57.5 | A | 0.118 | -0.207 | 0.125 | 0.074 | 0.028 | 0.056 |
| 58.3 | A | -0.206 | -0.039 | 0.278 | -0.025 | -0.057 | -0.191 |
| 61.6 | A | -0.116 | -0.129 | 0.015 | 0.014 | -0.047 | 0.036 |
| 61.9 | A | -0.283 | 0.303 | -0.083 | -0.008 | 0.054 | 0.065 |
| 65.8 | A | -0.031 | -0.152 | -0.020 | -0.028 | -0.118 | -0.058 |
| 66.9 | A | 0.001 | 0.063 | -0.235 | -0.097 | -0.223 | -0.123 |
| 67.7 | A | 0.182 | -0.002 | -0.108 | 0.059 | -0.041 | -0.116 |
| 69.7 | A | 0.031 | 0.048 | -0.105 | 0.050 | -0.062 | 0.001 |
| 71.5 | A | 0.312 | -0.100 | -0.180 | 0.152 | 0.042 | 0.006 |
| 73.9 | A | -0.578 | 0.194 | 0.355 | -0.234 | -0.104 | -0.026 |
| 74.6 | A | 0.436 | -0.029 | -0.076 | 0.248 | 0.059 | -0.185 |
| 76.5 | A | 0.242 | -0.184 | -0.199 | 0.079 | -0.058 | -0.022 |
| 81.8 | A | 0.054 | -0.025 | -0.251 | -0.040 | -0.139 | -0.083 |
| 92.9 | A | 0.081 | -0.143 | 0.011 | -0.047 | 0.012 | 0.062 |
| 94.3 | A | -0.059 | 0.239 | -0.127 | 0.005 | -0.030 | -0.084 |
| 105.1 | A | -0.681 | -0.115 | -0.173 | 0.365 | -0.198 | 0.171 |
| 119.3 | A | -0.050 | 0.150 | -0.042 | 0.040 | -0.003 | -0.096 |
| 120.2 | A | 0.139 | -0.018 | -0.031 | 0.067 | 0.036 | -0.070 |
| 121.1 | A | 0.028 | -0.141 | 0.119 | 0.006 | 0.053 | 0.073 |
| 121.6 | A | 0.020 | 0.192 | -0.051 | 0.033 | -0.029 | -0.063 |
| 124.7 | A | -0.099 | 0.335 | -0.292 | 0.005 | -0.097 | -0.077 |
| 126.5 | A | 0.004 | 0.138 | -0.042 | -0.017 | -0.043 | -0.053 |
| 127.1 | A | 0.143 | -0.038 | -0.060 | -0.026 | 0.052 | 0.009 |
| 129.9 | A | -0.004 | -0.028 | 0.006 | -0.035 | -0.051 | 0.003 |
| 131.2 | A | 0.099 | 0.168 | 0.042 | -0.087 | -0.070 | -0.094 |
| 142.0 | A | 0.381 | -0.564 | 0.049 | -0.091 | -0.180 | 0.536 |
| 150.5 | A | 0.148 | -0.170 | 0.011 | -0.020 | -0.015 | -0.086 |
| 155.1 | A | 0.111 | -0.146 | -0.063 | 0.038 | -0.772 | -0.908 |
| 156.4 | A | -0.048 | 0.462 | -0.449 | -0.150 | -0.112 | -0.205 |
| 159.0 | A | -0.400 | 1.029 | -0.710 | -0.034 | 0.521 | -0.075 |
| 160.6 | A | -0.543 | -0.356 | 0.749 | 0.361 | 0.406 | -0.673 |
| 168.5 | A | -0.059 | -0.091 | -0.044 | -0.033 | 0.032 | 0.104 |
| 173.6 | A | -0.242 | 0.427 | 0.243 | 0.233 | -0.184 | 0.079 |
| 174.1 | A | -0.287 | 0.043 | 0.426 | 0.054 | -0.306 | -0.139 |
| 175.8 | A | -0.019 | 0.461 | 0.215 | 0.464 | -0.222 | 0.260 |
| 176.6 | A | -0.203 | 0.206 | 0.035 | 0.286 | -0.163 | 0.181 |
| 186.1 | A | -1.321 | 0.373 | 0.615 | -0.728 | -0.400 | 0.300 |
| 208.0 | A | -0.100 | -0.032 | 0.063 | -0.134 | 0.056 | 0.061 |
| 208.5 | A | 0.058 | -0.033 | -0.005 | 0.123 | -0.085 | -0.025 |
| 209.4 | A | -0.005 | 0.038 | 0.005 | 0.009 | -0.038 | -0.033 |
| 209.6 | A | -0.213 | 0.033 | -0.045 | -0.156 | 0.077 | 0.095 |
| 214.7 | A | -0.365 | 0.521 | -0.247 | -0.179 | 0.326 | 0.522 |
| 216.3 | A | 0.134 | -0.098 | -0.070 | 0.219 | -0.168 | -0.054 |
| 217.8 | A | 0.691 | -0.029 | -0.532 | 0.330 | 0.139 | 0.045 |
| 219.5 | A | 0.095 | -0.055 | 0.034 | -0.056 | -0.051 | -0.085 |
| 221.1 | A | -0.240 | 0.173 | 0.068 | 0.178 | -0.203 | 0.020 |
| 221.9 | A | -0.005 | 0.038 | 0.008 | -0.027 | -0.033 | 0.054 |
| 222.0 | A | -0.315 | 0.078 | 0.114 | 0.194 | -0.252 | 0.119 |
| 224.5 | A | -0.412 | 0.104 | 0.301 | 0.240 | -0.153 | 0.097 |
| 269.2 | A | 2.290 | 0.706 | 0.869 | -0.748 | -1.255 | 1.103 |
| 272.5 | A | -0.158 | 0.338 | 0.358 | 0.083 | 0.077 | -0.008 |
| 280.3 | A | 0.049 | -0.034 | 0.052 | -0.048 | 0.035 | 0.030 |
| 287.6 | A | -0.437 | 0.557 | 0.051 | -0.344 | 0.129 | 0.397 |
| 316.5 | A | -0.125 | -0.115 | -0.006 | -0.039 | 0.009 | 0.116 |
| 318.4 | A | -0.146 | 0.016 | -0.014 | 0.031 | 0.025 | -0.011 |
| 331.6 | A | 0.311 | 0.374 | 0.022 | 0.047 | 0.016 | -0.165 |
| 332.6 | A | 0.073 | 0.004 | 0.048 | 0.002 | 0.074 | 0.020 |
| 336.9 | A | -1.717 | -1.852 | -1.246 | 0.171 | 0.327 | 0.064 |
| 368.5 | A | 0.625 | 2.764 | -1.275 | -0.429 | -0.848 | -1.365 |
| 389.5 | A | -3.059 | -3.274 | -3.503 | -0.567 | -0.690 | 0.262 |
| 415.1 | A | 1.606 | 1.147 | 1.531 | 0.028 | 0.039 | 0.065 |
| 415.9 | A | 0.657 | 0.498 | 0.122 | 0.161 | 0.093 | 0.247 |
| 416.4 | A | 1.563 | 1.348 | 1.647 | -0.046 | -0.172 | 0.021 |
| 423.0 | A | 0.263 | -0.152 | -0.215 | -0.249 | 0.260 | -0.048 |
| 434.4 | A | 0.003 | -0.028 | 0.261 | -0.324 | -0.033 | -0.045 |
| 435.9 | A | 0.078 | -0.023 | -0.102 | 0.014 | 0.063 | -0.015 |
| 437.4 | A | -0.111 | 0.019 | -0.039 | -0.004 | 0.013 | 0.006 |
| 439.9 | A | 0.002 | 0.033 | 0.011 | -0.024 | 0.056 | -0.014 |
| 491.7 | A | -0.027 | -0.042 | -0.005 | -0.042 | 0.002 | -0.014 |
| 573.1 | A | -0.115 | 1.049 | -0.962 | -0.433 | -0.214 | -0.331 |
| 577.7 | A | -0.031 | 0.150 | 0.269 | -0.026 | 0.161 | -0.280 |
| 583.3 | A | -0.113 | -0.049 | -0.229 | -0.255 | 0.076 | 0.433 |
| 587.0 | A | 0.254 | -0.198 | -0.006 | 0.052 | 0.097 | 0.125 |
| 590.1 | A | -0.087 | -0.084 | 0.165 | -0.354 | -0.041 | -0.016 |
| 591.4 | A | 0.252 | -0.369 | 0.038 | 0.055 | -0.064 | -0.147 |
| 597.0 | A | -0.414 | 0.120 | 0.261 | 0.118 | -0.240 | 0.099 |
| 598.8 | A | -0.128 | 0.380 | 0.159 | 0.142 | -0.064 | 0.078 |
| 600.6 | A | -0.045 | -0.015 | 0.033 | 0.121 | 0.215 | 0.204 |
| 605.5 | A | -0.220 | 0.297 | 0.213 | 0.022 | 0.188 | 0.099 |
| 612.8 | A | -0.100 | 0.155 | -0.085 | 0.022 | 0.062 | 0.144 |
| 619.6 | A | -0.136 | -0.038 | -0.070 | -0.192 | 0.111 | 0.240 |
| 626.9 | A | -0.049 | 0.288 | -0.019 | -0.238 | 0.085 | -0.266 |
| 631.4 | A | -0.347 | -0.283 | 0.518 | -0.124 | -0.039 | 0.056 |
| 666.9 | A | -0.179 | -0.559 | 0.150 | -0.029 | 0.016 | 0.429 |
| 668.7 | A | -0.058 | -0.207 | 0.068 | -0.082 | -0.016 | 0.241 |
| 695.7 | A | -0.198 | 0.511 | 0.014 | -0.174 | 0.098 | 0.000 |

## The lines of a powder

A powder sees only a tensor's mean a and its anisotropy γ, summed in squares over any partners. The activity, here for each primitive cell, is 45a² + 7γ², and the depolarisation ratio is 3γ²/(45a² + 4γ²), which is 0.75 unless the mode keeps the whole symmetry. For the strongest line, at 389 cm⁻¹ (A), a² = 10.7509 and γ² = 2.7459 Å⁴/amu, so 45a² + 7γ² = 503.01. A line's area is the activity times (ν₀ − ν)⁴ (n + 1)/ν, where ν₀ is the laser's 18,797 cm⁻¹ and n is the mode's occupation, here 0.183 at 300 K. These modes include polar ones. Light that is sent straight back makes a wave along its own path, whose field mixes those modes and moves some of their scattering to other frequencies. So the waves were found for 300 directions, and each one's scattering was shared among the modes that it is made of, with a weight of 1/(1 + (Δ/15 cm⁻¹)⁴) for its distance Δ from each. That usually lowers a polar line's activity, and mixing can raise it. The depolarisation ratios are those of the plain tensors. For this line the activity that is seen becomes 492.05. As the share of the light that is sent straight back, this line's is 126 × 10⁻⁹ per cm and steradian.

| cm⁻¹ | Symmetry | a² | γ² | Activity (Å⁴/amu) | Activity seen | Depolarisation | Area (strongest = 100) | Kinetic energy and motion |
| --- | --- | --- | --- | --- | --- | --- | --- | --- |
| 33.3 | A | 0.0004 | 0.0349 | 0.262 | 0.261 | 0.67 | 3.8 | Cl 87% |
| 33.8 | A | 0 | 0.0270 | 0.190 | 0.191 | 0.74 | 2.7 | Cl 83% |
| 36.5 | A | 0.0010 | 0.0187 | 0.176 | 0.176 | 0.47 | 2.2 | Cl 82% |
| 39.8 | A | 0 | 0.0175 | 0.124 | 0.125 | 0.73 | 1.3 | Cl 86% |
| 40.8 | A | 0.0005 | 0.0522 | 0.388 | 0.386 | 0.68 | 3.8 | Cl 85% |
| 43.2 | A | 0.0014 | 0.0578 | 0.469 | 0.468 | 0.59 | 4.2 | Cl 85% |
| 50.8 | A | 0.0001 | 0.0460 | 0.324 | 0.325 | 0.74 | 2.1 | Cl 95% |
| 51.9 | A | 0.0006 | 0.142 | 1.02 | 1.02 | 0.72 | 6.4 | Cl 93% |
| 54.6 | A | 0.0006 | 0.0997 | 0.725 | 0.722 | 0.70 | 4.1 | Cl 86% |
| 56.7 | A | 0.0001 | 0.199 | 1.40 | 1.41 | 0.75 | 7.5 | Cl 96% |
| 57.5 | A | 0.0001 | 0.136 | 0.960 | 0.958 | 0.74 | 5.0 | Cl 90% |
| 58.3 | A | 0.0001 | 0.302 | 2.12 | 2.12 | 0.75 | 10.7 | Cl 97% |
| 61.6 | A | 0.0059 | 0.0304 | 0.476 | 0.479 | 0.24 | 2.2 | Cl 91% |
| 61.9 | A | 0.0004 | 0.288 | 2.04 | 2.03 | 0.74 | 9.2 | Cl 90% |
| 65.8 | A | 0.0046 | 0.0704 | 0.700 | 0.697 | 0.43 | 2.8 | Cl 90% |
| 66.9 | A | 0.0033 | 0.297 | 2.23 | 2.24 | 0.67 | 8.7 | Cl 88% |
| 67.7 | A | 0.0006 | 0.121 | 0.871 | 0.863 | 0.71 | 3.3 | Cl 93% |
| 69.7 | A | 0.0001 | 0.0400 | 0.283 | 0.278 | 0.73 | 1.0 | Cl 87% |
| 71.5 | A | 0.0001 | 0.284 | 1.99 | 1.99 | 0.75 | 6.9 | Cl 91% |
| 73.9 | A | 0.0001 | 0.945 | 6.62 | 6.60 | 0.75 | 21.4 | Cl 93% |
| 74.6 | A | 0.0122 | 0.537 | 4.31 | 4.34 | 0.60 | 13.9 | Cl 88% |
| 76.5 | A | 0.0022 | 0.218 | 1.62 | 1.61 | 0.67 | 4.9 | Cl 92% |
| 81.8 | A | 0.0055 | 0.159 | 1.36 | 1.35 | 0.54 | 3.6 | Cl 98% |
| 92.9 | A | 0.0003 | 0.0581 | 0.420 | 0.400 | 0.71 | 0.9 | Cl 99% |
| 94.3 | A | 0.0003 | 0.138 | 0.977 | 0.982 | 0.73 | 2.0 | Cl 99% |
| 105.1 | A | 0.104 | 0.895 | 11.0 | 10.9 | 0.32 | 18.7 | Cl 93% |
| 119.3 | A | 0.0004 | 0.0706 | 0.512 | 0.490 | 0.71 | 0.7 | Cl 89% |
| 120.2 | A | 0.0009 | 0.0585 | 0.451 | 0.448 | 0.64 | 0.6 | Cl 88% |
| 121.1 | A | 0 | 0.0767 | 0.537 | 0.499 | 0.75 | 0.7 | Cl 86% |
| 121.6 | A | 0.0029 | 0.0642 | 0.579 | 0.603 | 0.50 | 0.8 | Cl 87% |
| 124.7 | A | 0.0003 | 0.356 | 2.50 | 2.60 | 0.74 | 3.3 | Cl 80%, Se 18% |
| 126.5 | A | 0.0011 | 0.0408 | 0.336 | 0.343 | 0.57 | 0.4 | Cl 91% |
| 127.1 | A | 0.0002 | 0.0476 | 0.343 | 0.329 | 0.71 | 0.4 | Cl 92% |
| 129.9 | A | 0.0001 | 0.0126 | 0.0912 | 0.0895 | 0.70 | 0.1 | Cl 96% |
| 131.2 | A | 0.0105 | 0.0755 | 1.00 | 0.996 | 0.29 | 1.1 | Cl 97% |
| 142.0 | A | 0.0020 | 1.67 | 11.8 | 11.8 | 0.74 | 11.9 | Cl 100% |
| 150.5 | A | 0 | 0.101 | 0.704 | 0.709 | 0.75 | 0.6 | Cl 100% |
| 155.1 | A | 0.0011 | 4.32 | 30.3 | 30.2 | 0.75 | 26.1 | Cl 100% |
| 156.4 | A | 0.0001 | 0.856 | 6.00 | 6.00 | 0.75 | 5.1 | Cl 100% |
| 159.0 | A | 0.0007 | 3.41 | 23.9 | 24.0 | 0.75 | 19.9 | Cl 100% |
| 160.6 | A | 0.0025 | 3.71 | 26.1 | 26.0 | 0.74 | 21.2 | Cl 100% |
| 168.5 | A | 0.0042 | 0.0407 | 0.473 | 0.471 | 0.35 | 0.4 | Cl 96% |
| 173.6 | A | 0.0204 | 0.640 | 5.40 | 5.50 | 0.55 | 3.9 | Cl 91% |
| 174.1 | A | 0.0037 | 0.730 | 5.27 | 5.19 | 0.71 | 3.7 | Cl 87% |
| 175.8 | A | 0.0479 | 1.17 | 10.3 | 9.88 | 0.51 | 6.9 | Cl 79%, Se 19% |
| 176.6 | A | 0.0002 | 0.550 | 3.85 | 4.43 | 0.75 | 3.1 | Cl 87% |
| 186.1 | A | 0.0123 | 5.68 | 40.3 | 40.2 | 0.73 | 25.6 | Cl 87% |
| 208.0 | A | 0.0005 | 0.0945 | 0.685 | 0.664 | 0.71 | 0.4 | Cl 94% |
| 208.5 | A | 0 | 0.0755 | 0.530 | 0.522 | 0.75 | 0.3 | Cl 94% |
| 209.4 | A | 0.0002 | 0.0094 | 0.0726 | 0.0692 | 0.63 | 0.0 | Cl 94% |
| 209.6 | A | 0.0056 | 0.165 | 1.41 | 1.37 | 0.54 | 0.7 | Cl 94% |
| 214.7 | A | 0.0009 | 1.93 | 13.5 | 12.4 | 0.75 | 6.2 | Cl 82%, Si 18% |
| 216.3 | A | 0.0001 | 0.286 | 2.01 | 3.24 | 0.75 | 1.6 | Cl 84%, Si 16% |
| 217.8 | A | 0.0019 | 1.52 | 10.7 | 11.2 | 0.74 | 5.5 | Cl 84%, Si 16% |
| 219.5 | A | 0.0006 | 0.0560 | 0.420 | 0.687 | 0.67 | 0.3 | Cl 85% |
| 221.1 | A | 0 | 0.358 | 2.51 | 1.91 | 0.75 | 0.9 | Cl 89% |
| 221.9 | A | 0.0002 | 0.0157 | 0.118 | 0.139 | 0.66 | 0.1 | Cl 94% |
| 222.0 | A | 0.0017 | 0.516 | 3.69 | 3.41 | 0.72 | 1.6 | Cl 88% |
| 224.5 | A | 0 | 0.678 | 4.75 | 5.08 | 0.75 | 2.4 | Cl 84%, Si 16% |
| 269.2 | A | 1.66 | 12.3 | 161 | 158 | 0.30 | 55.8 | Cl 97% |
| 272.5 | A | 0.0321 | 0.295 | 3.51 | 6.67 | 0.34 | 2.3 | Cl 54%, Se 45% |
| 280.3 | A | 0.0005 | 0.0205 | 0.166 | 0.240 | 0.59 | 0.1 | Cl 100% |
| 287.6 | A | 0.0032 | 1.62 | 11.5 | 11.4 | 0.73 | 3.6 | Cl 94% |
| 316.5 | A | 0.0067 | 0.0582 | 0.709 | 0.679 | 0.33 | 0.2 | Cl 99% |
| 318.4 | A | 0.0023 | 0.0275 | 0.297 | 0.337 | 0.38 | 0.1 | Cl 98% |
| 331.6 | A | 0.0556 | 0.195 | 3.87 | 3.72 | 0.18 | 1.0 | Cl 100% |
| 332.6 | A | 0.0017 | 0.0215 | 0.228 | 0.239 | 0.39 | 0.1 | Cl 99% |
| 336.9 | A | 2.58 | 0.724 | 121 | 121 | 0.02 | 30.2 | Cl 100% |
| 368.5 | A | 0.497 | 20.6 | 166 | 173 | 0.59 | 38.0 | Cl 64%, Se 36% |
| 389.5 | A | 10.8 | 2.75 | 503 | 492 | 0.02 | 100.0 | Cl 73%, Se 27% |
| 415.1 | A | 2.04 | 0.201 | 93.2 | 93.7 | 0.01 | 17.4 | Cl 100% |
| 415.9 | A | 0.181 | 0.513 | 11.7 | 32.7 | 0.15 | 6.1 | Be 82%, Cl 18%; stretches Be–Cl |
| 416.4 | A | 2.31 | 0.168 | 105 | 83.4 | 0.00 | 15.4 | Cl 95% |
| 423.0 | A | 0.0012 | 0.599 | 4.24 | 4.25 | 0.73 | 0.8 | Be 87%; stretches Be–Cl |
| 434.4 | A | 0.0062 | 0.401 | 3.09 | 3.08 | 0.64 | 0.5 | Be 88%; stretches Be–Cl |
| 435.9 | A | 0.0002 | 0.0377 | 0.275 | 0.277 | 0.70 | 0.0 | Be 89%; stretches Be–Cl |
| 437.4 | A | 0.0019 | 0.0134 | 0.180 | 0.178 | 0.29 | 0.0 | Be 89%; stretches Be–Cl |
| 439.9 | A | 0.0002 | 0.0125 | 0.0987 | 0.111 | 0.61 | 0.0 | Be 88%; stretches Be–Cl |
| 491.7 | A | 0.0006 | 0.0069 | 0.0756 | 0.155 | 0.38 | 0.0 | Be 89%; stretches Be–Cl |
| 573.1 | A | 0.0001 | 4.09 | 28.6 | 26.5 | 0.75 | 3.2 | Be 41%, Si 35%, Cl 24%; stretches Be–Cl and Si–Cl |
| 577.7 | A | 0.0168 | 0.383 | 3.44 | 3.66 | 0.50 | 0.4 | Be 71%, Cl 18%; stretches Be–Cl |
| 583.3 | A | 0.0171 | 0.799 | 6.36 | 5.57 | 0.60 | 0.7 | Be 47%, Si 30%, Cl 23%; stretches Be–Cl and Si–Cl |
| 587.0 | A | 0.0003 | 0.237 | 1.67 | 1.69 | 0.74 | 0.2 | Be 54%, Si 24%, Cl 23%; stretches Be–Cl |
| 590.1 | A | 0 | 0.444 | 3.11 | 2.61 | 0.75 | 0.3 | Be 43%, Si 33%, Cl 25%; stretches Be–Cl and Si–Cl |
| 591.4 | A | 0.0007 | 0.385 | 2.73 | 2.47 | 0.73 | 0.3 | Be 39%, Si 35%, Cl 26%; stretches Si–Cl and Be–Cl |
| 597.0 | A | 0.0001 | 0.624 | 4.37 | 3.92 | 0.75 | 0.4 | Si 41%, Be 31%, Cl 27%; stretches Si–Cl |
| 598.8 | A | 0.0188 | 0.286 | 2.85 | 1.98 | 0.43 | 0.2 | Be 67%, Cl 19%; stretches Be–Cl |
| 600.6 | A | 0.0001 | 0.313 | 2.19 | 2.07 | 0.75 | 0.2 | Be 47%, Si 30%, Cl 24%; stretches Be–Cl and Si–Cl |
| 605.5 | A | 0.0094 | 0.367 | 2.99 | 2.75 | 0.58 | 0.3 | Si 53%, Cl 30%, Be 17%; stretches Si–Cl |
| 612.8 | A | 0.0001 | 0.136 | 0.955 | 0.982 | 0.74 | 0.1 | Be 62%, Cl 20%, Si 18%; stretches Be–Cl |
| 619.6 | A | 0.0066 | 0.328 | 2.59 | 2.46 | 0.61 | 0.3 | Be 66%, Cl 17%, Si 16%; stretches Be–Cl |
| 626.9 | A | 0.0054 | 0.508 | 3.80 | 4.69 | 0.67 | 0.5 | Be 49%, Si 29%, Cl 22%; stretches Be–Cl and Si–Cl |
| 631.4 | A | 0.0014 | 0.757 | 5.36 | 4.99 | 0.73 | 0.5 | Be 51%, Si 28%, Cl 22%; stretches Be–Cl and Si–Cl |
| 666.9 | A | 0.0385 | 0.933 | 8.27 | 8.10 | 0.51 | 0.8 | Be 93%; stretches Be–Cl |
| 668.7 | A | 0.0043 | 0.252 | 1.96 | 1.94 | 0.63 | 0.2 | Be 93%; stretches Be–Cl |
| 695.7 | A | 0.0119 | 0.517 | 4.15 | 4.12 | 0.60 | 0.4 | Be 94%; stretches Be–Cl |

The Raman tensors are static ones, which hold for a laser well below the crystal's electronic transitions. On its k-mesh, r²SCAN+rVV10 gives a gap of 2.89 eV and a smallest direct gap of 2.93 eV. The r²SCAN run for the field gives a gap of 2.90 eV on its own mesh. HSE06 gives 3.71 eV, on the mesh of its run in a field. The laser's 2.33 eV is 0.56 eV below the smallest calculated gap, where the approach to resonance can already strengthen some lines more than others.

These gaps are only a guide to where absorption starts, since semilocal functionals tend to make gaps too small, a k-mesh can miss the band edges, and excitons are left out. The modes' frequencies and symmetries don't depend on the laser, but the strengths are those of scattering far from resonance, and a spectrum measured with this laser may have different ones.

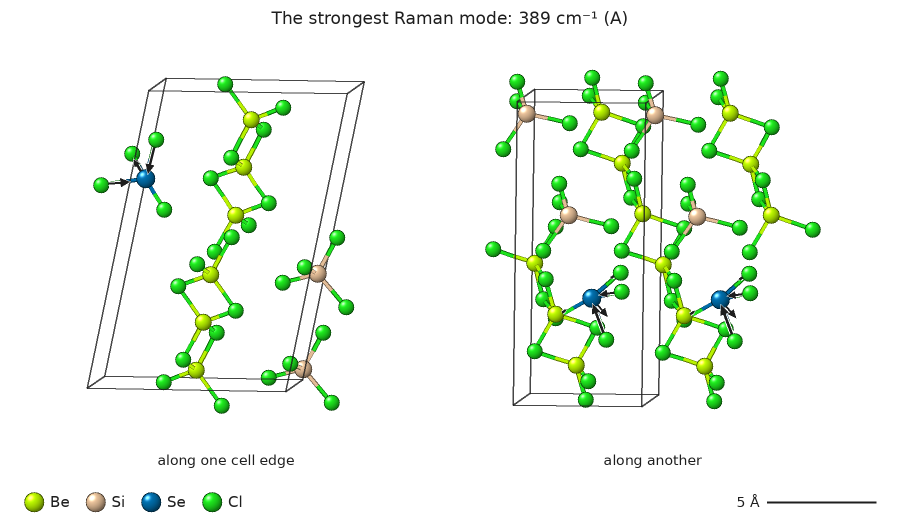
The strongest Raman mode of polymorph F2 of Be6Si2SeCl24, at 389 cm⁻¹ (A). Its kinetic energy and motion: Cl 73%, Se 27%. The arrows give the atoms' displacements, much enlarged and seen along two edges of the cell. Those under 15% of the largest are left out.

With each line a Lorentzian of 6 cm⁻¹, an assumed width, the spectrum's peaks are as follows, in % of the tallest.

| cm⁻¹ | Height |
| --- | --- |
| 34 | 10.2 |
| 42 | 11.7 |
| 58 | 33.0 |
| 68 | 28.7 |
| 74 | 46.5 |
| 94 | 6.2 |
| 105 | 20.0 |
| 125 | 6.9 |
| 142 | 15.4 |
| 159 | 50.3 |
| 175 | 19.7 |
| 186 | 27.8 |
| 216 | 12.9 |
| 269 | 56.5 |
| 287 | 5.5 |
| 337 | 31.0 |
| 368 | 39.9 |
| 390 | 100.0 |
| 416 | 38.6 |
| 491 | 0.2 |
| 573 | 3.4 |
| 583 | 1.3 |
| 590 | 1.0 |
| 598 | 1.0 |
| 612 | 0.4 |
| 620 | 0.5 |
| 628 | 0.8 |
| 631 | 0.8 |
| 667 | 1.0 |
| 696 | 0.4 |

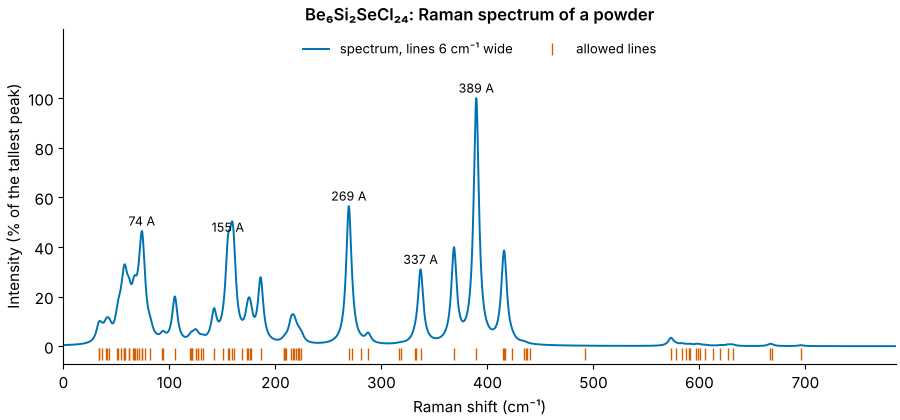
The Stokes Raman spectrum of a powder of polymorph F2 of Be6Si2SeCl24, for a laser at 532 nm and 300 K, with resonance left out, with an assumed width of 6 cm⁻¹. The ticks mark every real line that symmetry allows.

## Error bars

The program's estimate of 0.0785 Å² is 0% of the largest slope, 19.2 Å². An area goes as a slope's square, so the strongest lines' areas are within about 1%, and weak lines' less well.

The error bars are numerical, and rounded up. They leave out the functional's own error, which is usually the larger, and all effects of temperature.

```
Our DFT code, r²SCAN, the Raman tensors by third-order perturbation theory: 33 atoms (P1 at rest), 4×3×2 k-points, 500 eV, 11 s on one NVIDIA H100 GPU
```

## Limits

The polarisability is the static one. Widths are assumed, and overtones and longitudinal lines are left out.
